# The orderings of Ca2Sn5I2O6 on framework F2

The nominal charges in Ca2Sn5I2O6 are Ca +2, Sn +2, I -1 and O -2. This lists ways in which its elements can be arranged on one framework, each relaxed, atoms and cell together. These energies come from a learned interatomic potential, not from DFT, and are for static structures at zero pressure.

Framework F2 was taken from state S11. In its cell of 30 atoms, Ca and Sn share sites, which gives 1001 arrangements. With the shared sites taken as alike it has space group P-1, and 2 symmetry operations map the cell on itself. Symmetry leaves 511 distinct ones, and all were relaxed. In 208 the atoms left the framework as they relaxed.

The mean cell, in Å and degrees: a 8.779, b 9.180, c 10.049, α 71.6, β 84.9, γ 63.7
Its other atoms, in fractional coordinates:
I 0.020 0.925 0.722
I 0.999 0.084 0.280
I 0.507 0.886 0.205
I 0.498 0.094 0.775
O 0.872 0.495 0.443
O 0.860 0.312 0.895
O 0.366 0.650 0.539
O 0.012 0.521 0.649
O 0.637 0.700 0.601
O 0.135 0.363 0.953
O 0.481 0.488 0.853
O 0.272 0.376 0.448
O 0.948 0.573 0.119
O 0.618 0.497 0.071
O 0.219 0.631 0.057
O 0.553 0.422 0.383
The shared sites:
1 0.635 0.454 0.627
2 0.090 0.314 0.565
3 0.115 0.143 0.961
4 0.245 0.507 0.746
5 0.840 0.711 0.484
6 0.850 0.561 0.874
7 0.966 0.798 0.068
8 0.200 0.395 0.137
9 0.655 0.289 0.011
10 0.520 0.209 0.436
11 0.755 0.484 0.257
12 0.406 0.689 0.941
13 0.298 0.614 0.356
14 0.383 0.871 0.530

Each line gives the elements on the shared sites in that order, the space group before relaxing if it isn't P1, the number of arrangements that symmetry makes the same as this one, the relaxed volume in Å³/atom, and the energy in meV per atom above the lowest state of Ca2Sn5I2O6 that the search found. These are the 100 lowest of the 511, in no order.

Ca Sn Ca Ca Sn Sn Ca Sn Sn Sn Sn Sn Sn Sn, ×2, 23.32, +85.5
Ca Sn Sn Ca Ca Sn Sn Sn Sn Sn Ca Sn Sn Sn, ×2, 22.26, +46.5
Sn Sn Sn Ca Sn Ca Ca Sn Sn Sn Sn Sn Ca Sn, ×2, 22.82, +81.7
Ca Sn Sn Sn Ca Sn Sn Sn Ca Sn Ca Sn Sn Sn, ×2, 23.16, +86.2, left the framework
Sn Sn Sn Sn Sn Sn Sn Ca Sn Sn Ca Ca Ca Sn, ×2, 22.68, +83.2
Sn Sn Sn Ca Sn Ca Ca Sn Sn Sn Sn Ca Sn Sn, ×2, 22.64, +83.7
Ca Ca Ca Ca Sn Sn Sn Sn Sn Sn Sn Sn Sn Sn, ×2, 22.67, +70.7
Sn Sn Sn Ca Sn Ca Sn Sn Ca Sn Sn Ca Sn Sn, ×2, 22.05, +80.3
Sn Sn Sn Ca Sn Sn Ca Ca Sn Sn Ca Sn Sn Sn, ×2, 22.51, +81.3
Sn Sn Sn Ca Sn Sn Sn Sn Ca Sn Sn Ca Ca Sn, ×2, 23.86, +85.3, left the framework
Sn Sn Sn Ca Sn Sn Ca Sn Sn Sn Sn Ca Ca Sn, ×2, 22.65, +83.2
Sn Sn Sn Ca Sn Sn Sn Ca Ca Sn Ca Sn Sn Sn, ×2, 22.29, +66.5
Ca Sn Sn Sn Sn Ca Sn Sn Sn Sn Ca Sn Ca Sn, ×2, 22.47, +51.5
Sn Sn Ca Ca Sn Sn Sn Sn Ca Sn Ca Sn Sn Sn, ×2, 24.02, +81.7
Ca Sn Sn Ca Sn Sn Ca Sn Sn Sn Ca Sn Sn Sn, ×2, 22.16, +49.9
Ca Sn Ca Ca Ca Sn Sn Sn Sn Sn Sn Sn Sn Sn, ×2, 22.13, +80.2
Ca Sn Sn Ca Sn Sn Sn Sn Ca Sn Ca Sn Sn Sn, ×2, 22.14, +48.8
Sn Sn Ca Ca Sn Sn Ca Sn Sn Sn Ca Sn Sn Sn, ×2, 23.34, +74.9
Sn Sn Ca Sn Sn Ca Sn Sn Sn Sn Ca Sn Ca Sn, ×2, 21.98, +71.2
Ca Sn Sn Sn Sn Ca Sn Ca Sn Sn Sn Ca Sn Sn, ×2, 23.56, +81.1, left the framework
Ca Ca Sn Ca Sn Sn Sn Ca Sn Sn Sn Sn Sn Sn, ×2, 22.33, +49.3
Ca Ca Sn Ca Sn Sn Sn Sn Sn Sn Ca Sn Sn Sn, ×2, 22.21, +43.8
Sn Ca Ca Ca Sn Sn Sn Sn Sn Sn Ca Sn Sn Sn, ×2, 22.97, +75.5
Ca Sn Sn Sn Sn Ca Sn Sn Sn Sn Ca Ca Sn Sn, ×2, 22.09, +78.4
Ca Sn Sn Ca Sn Sn Sn Ca Ca Sn Sn Sn Sn Sn, ×2, 22.18, +81.3
Ca Sn Sn Sn Sn Ca Sn Ca Sn Sn Sn Sn Ca Sn, P-1, ×1, 21.47, +46.2, left the framework
Ca Sn Sn Ca Sn Ca Sn Sn Sn Sn Sn Ca Sn Sn, ×2, 22.29, +79.4
Ca Ca Sn Ca Sn Sn Sn Sn Ca Sn Sn Sn Sn Sn, ×2, 21.95, +73.8
Ca Ca Sn Ca Sn Sn Ca Sn Sn Sn Sn Sn Sn Sn, ×2, 22.26, +76.5
Sn Sn Ca Ca Sn Ca Sn Sn Sn Sn Sn Ca Sn Sn, ×2, 23.71, +75.2
Ca Sn Sn Ca Sn Sn Sn Ca Sn Sn Ca Sn Sn Sn, ×2, 22.05, +27.8
Sn Sn Ca Ca Sn Sn Sn Sn Sn Sn Sn Ca Ca Sn, ×2, 23.04, +71.5
Sn Sn Ca Ca Sn Sn Sn Ca Sn Sn Ca Sn Sn Sn, ×2, 22.55, +66.2
Ca Sn Sn Ca Sn Sn Ca Sn Ca Sn Sn Sn Sn Sn, ×2, 23.33, +49.3, left the framework
Ca Sn Sn Sn Sn Ca Sn Sn Ca Sn Sn Sn Ca Sn, ×2, 22.48, +84.1
Ca Sn Sn Sn Sn Ca Ca Sn Sn Sn Sn Sn Ca Sn, ×2, 23.16, +80.8
Ca Sn Sn Sn Sn Sn Sn Sn Sn Sn Ca Ca Sn Ca, ×2, 25.16, +77.3, left the framework
Ca Sn Sn Ca Sn Ca Sn Sn Sn Sn Sn Sn Ca Sn, ×2, 22.45, +42.1
Sn Sn Sn Sn Ca Sn Ca Sn Ca Sn Ca Sn Sn Sn, ×2, 24.27, +75.0, left the framework
Sn Ca Sn Ca Sn Sn Sn Sn Ca Sn Ca Sn Sn Sn, ×2, 22.91, +76.8
Ca Sn Sn Sn Ca Sn Sn Ca Sn Sn Ca Sn Sn Sn, ×2, 22.30, +73.8
Sn Sn Sn Ca Sn Sn Sn Sn Sn Sn Ca Ca Ca Sn, ×2, 22.41, +67.6
Sn Sn Sn Sn Sn Ca Ca Sn Sn Sn Ca Sn Ca Sn, ×2, 22.27, +80.8
Ca Sn Sn Ca Ca Sn Sn Sn Ca Sn Sn Sn Sn Sn, ×2, 22.59, +43.7, left the framework
Ca Sn Ca Ca Sn Sn Sn Sn Sn Sn Ca Sn Sn Sn, ×2, 22.27, +40.5
Ca Sn Sn Ca Ca Sn Ca Sn Sn Sn Sn Sn Sn Sn, ×2, 22.31, +72.4
Sn Sn Sn Ca Sn Sn Ca Sn Ca Sn Ca Sn Sn Sn, ×2, 23.59, +85.8, left the framework
Sn Ca Sn Sn Sn Sn Sn Sn Sn Sn Ca Ca Ca Sn, ×2, 23.12, +74.2, left the framework
Ca Sn Sn Ca Sn Sn Ca Sn Sn Sn Sn Sn Ca Sn, ×2, 22.37, +79.0
Sn Sn Sn Ca Sn Sn Ca Sn Sn Ca Ca Sn Sn Sn, P-1, ×1, 23.69, +65.3, left the framework
Ca Sn Sn Ca Sn Sn Sn Sn Ca Sn Sn Sn Ca Sn, ×2, 22.51, +72.0
Ca Sn Sn Sn Sn Sn Sn Ca Sn Sn Ca Ca Sn Sn, ×2, 22.43, +84.0
Sn Sn Ca Ca Sn Ca Ca Sn Sn Sn Sn Sn Sn Sn, ×2, 23.35, +75.3
Ca Sn Sn Ca Sn Ca Sn Sn Ca Sn Sn Sn Sn Sn, ×2, 23.18, +65.0
Ca Sn Sn Ca Sn Ca Ca Sn Sn Sn Sn Sn Sn Sn, ×2, 24.05, +74.7
Ca Sn Sn Sn Sn Sn Sn Ca Sn Sn Ca Sn Ca Sn, ×2, 22.16, +39.9
Ca Ca Sn Ca Sn Sn Sn Sn Sn Sn Sn Sn Ca Sn, ×2, 21.98, +76.0
Sn Sn Ca Sn Sn Ca Sn Ca Sn Sn Ca Sn Sn Sn, ×2, 21.97, +80.3
Sn Sn Sn Sn Sn Ca Sn Ca Sn Ca Sn Sn Ca Sn, ×2, 21.61, +85.6, left the framework
Sn Sn Ca Ca Sn Sn Sn Sn Sn Sn Ca Sn Sn Ca, P-1, ×1, 23.09, +69.6
Sn Sn Sn Ca Sn Sn Sn Sn Ca Sn Ca Sn Ca Sn, ×2, 22.25, +60.5
Ca Sn Sn Ca Ca Sn Sn Sn Sn Sn Sn Sn Ca Sn, ×2, 22.38, +48.1, left the framework
Ca Sn Sn Ca Sn Sn Sn Sn Ca Ca Sn Sn Sn Sn, ×2, 22.59, +67.5, left the framework
Ca Sn Ca Sn Sn Ca Sn Sn Sn Sn Ca Sn Sn Sn, ×2, 22.22, +74.2
Ca Sn Sn Ca Sn Sn Ca Sn Sn Ca Sn Sn Sn Sn, ×2, 24.15, +70.1, left the framework
Sn Sn Sn Ca Sn Sn Ca Sn Sn Sn Ca Sn Ca Sn, ×2, 22.37, +52.4, left the framework
Sn Sn Sn Ca Sn Ca Ca Sn Sn Sn Ca Sn Sn Sn, ×2, 22.43, +58.4
Ca Sn Ca Sn Sn Sn Sn Sn Sn Sn Ca Sn Ca Sn, ×2, 22.35, +77.8
Sn Ca Sn Ca Sn Sn Sn Sn Sn Sn Ca Ca Sn Sn, P-1, ×1, 22.24, +83.5
Sn Sn Sn Ca Sn Sn Ca Ca Sn Sn Sn Sn Ca Sn, ×2, 22.90, +77.6, left the framework
Ca Sn Sn Ca Ca Sn Sn Sn Sn Sn Sn Ca Sn Sn, ×2, 22.25, +77.9, left the framework
Sn Sn Sn Ca Sn Sn Sn Ca Ca Sn Sn Sn Ca Sn, ×2, 22.20, +53.4, left the framework
Sn Sn Sn Ca Sn Sn Ca Sn Sn Sn Ca Ca Sn Sn, ×2, 23.41, +78.2, left the framework
Sn Sn Sn Sn Sn Sn Ca Ca Sn Sn Ca Sn Ca Sn, ×2, 22.53, +75.6, left the framework
Ca Sn Sn Sn Ca Sn Sn Ca Sn Sn Sn Sn Ca Sn, ×2, 22.77, +79.5, left the framework
Sn Sn Sn Sn Sn Sn Sn Ca Ca Sn Ca Sn Ca Sn, ×2, 22.87, +85.3
Sn Sn Sn Ca Sn Sn Ca Sn Sn Sn Ca Sn Sn Ca, ×2, 22.93, +81.3
Sn Sn Sn Ca Sn Sn Sn Ca Sn Sn Ca Sn Ca Sn, P-1, ×1, 22.25, +10.5, left the framework
Ca Sn Ca Ca Sn Sn Sn Sn Sn Sn Sn Sn Ca Sn, ×2, 22.04, +80.7
Sn Sn Sn Ca Sn Sn Sn Ca Sn Sn Ca Ca Sn Sn, ×2, 22.57, +64.5
Ca Sn Sn Sn Ca Sn Sn Sn Sn Sn Ca Sn Ca Sn, ×2, 22.35, +74.0
Sn Sn Sn Ca Sn Ca Ca Sn Ca Sn Sn Sn Sn Sn, ×2, 23.08, +75.4, left the framework
Ca Sn Ca Ca Sn Ca Sn Sn Sn Sn Sn Sn Sn Sn, ×2, 22.98, +73.5
Sn Sn Ca Ca Sn Sn Sn Sn Sn Sn Ca Ca Sn Sn, ×2, 23.50, +80.9
Ca Sn Sn Ca Sn Sn Sn Ca Sn Sn Sn Sn Ca Sn, ×2, 22.11, +46.6
Sn Sn Ca Sn Sn Ca Sn Ca Ca Sn Sn Sn Sn Sn, ×2, 23.66, +74.6, left the framework
Ca Sn Sn Ca Sn Sn Ca Sn Sn Sn Sn Sn Sn Ca, ×2, 22.40, +80.6
Ca Sn Sn Sn Sn Ca Sn Ca Ca Sn Sn Sn Sn Sn, ×2, 23.02, +68.8, left the framework
Sn Sn Ca Ca Sn Sn Sn Ca Sn Sn Sn Sn Ca Sn, ×2, 22.30, +78.7, left the framework
Ca Sn Sn Ca Sn Sn Sn Sn Sn Sn Ca Ca Sn Sn, ×2, 22.43, +59.0
Sn Sn Sn Ca Ca Sn Sn Sn Ca Sn Sn Ca Sn Sn, ×2, 22.81, +79.3, left the framework
Sn Sn Ca Ca Sn Sn Sn Sn Sn Sn Ca Sn Ca Sn, ×2, 22.70, +63.5
Sn Sn Sn Ca Ca Sn Ca Sn Sn Sn Sn Sn Ca Sn, ×2, 22.26, +86.1
Ca Sn Ca Ca Sn Sn Sn Sn Sn Ca Sn Sn Sn Sn, ×2, 22.70, +83.6
Ca Sn Sn Sn Sn Ca Sn Sn Ca Sn Ca Sn Sn Sn, ×2, 23.27, +60.4
Sn Sn Sn Sn Ca Ca Ca Sn Ca Sn Sn Sn Sn Sn, ×2, 23.02, +77.0, left the framework
Ca Sn Sn Sn Sn Ca Ca Sn Sn Sn Ca Sn Sn Sn, ×2, 24.46, +74.1, left the framework
Ca Sn Sn Ca Sn Sn Sn Sn Sn Sn Ca Sn Ca Sn, ×2, 22.06, +38.7
Ca Sn Sn Ca Sn Ca Sn Sn Sn Sn Ca Sn Sn Sn, P-1, ×1, 22.23, +10.4
Sn Sn Ca Ca Sn Ca Sn Sn Sn Sn Ca Sn Sn Sn, ×2, 22.59, +43.5

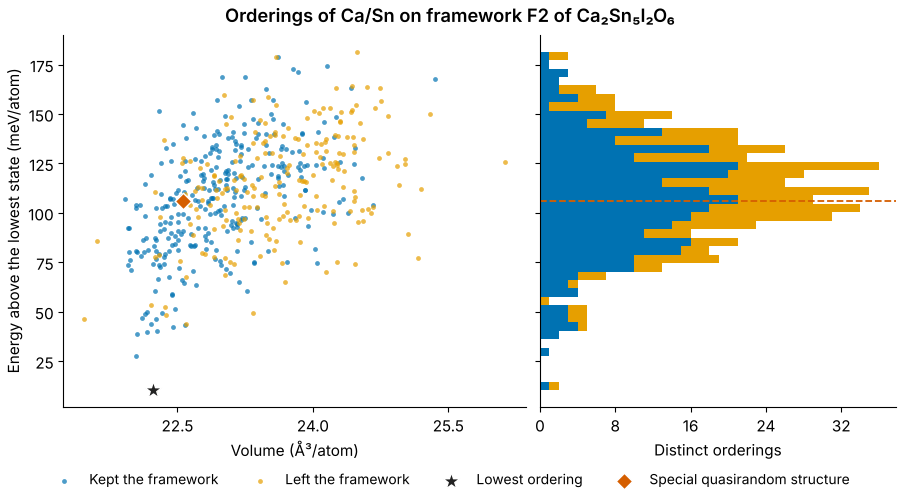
The 511 distinct orderings of Ca/Sn in the 30-atom cell of framework F2 lie from +10.4 to +181.6 meV/atom once relaxed. The special quasirandom structure lies at +106.0. The mean over all arrangements is +110.0. In 208 the atoms left the framework.
